# The search for the structures of PoPtO3

The nominal charges in PoPtO3 are Po +2, Pt +4 and O -2. A search relaxed 10559 starts, in cells of up to 60 atoms, and found 680 distinct states, numbered from the lowest. These energies come from the open learned potential PET-MAD (pet-mad-s v1.6.0), an open potential that learned r²SCAN, not from DFT, and are for static structures at zero pressure. They are in meV per atom above the lowest state. A structure is given by its space group, its conventional cell in Å and degrees, and one atom of each site, with its Wyckoff position and fractional coordinates. Wave vectors and meshes refer to the primitive cell that was calculated, which isn't always the one printed. An atom's neighbours are those within 1.2 times the distance of its nearest, with each distance scaled by the two atoms' covalent radii, and any within the sum of those radii.

## The course of the search

Of the states, 1 lies within 5 meV/atom of the lowest, 1 within 10, 5 within 25, 43 within 50 and 285 within 100. After the first search, 3 more lineages each began from starts of their own, and then all were merged. Before the merger the first search ended at +20.3 meV/atom, and the others at +21.1, +20.5 and 0.0. Of the single starts from known types or random cells, 1 relaxed straight to the lowest state, or were merged with one that did; a search can also get there by changing other states. Within 50 meV/atom of it, starts reached 43 states, 4 of them only once and 3 twice. By the Chao1 estimate about 2 more in that range were missed.

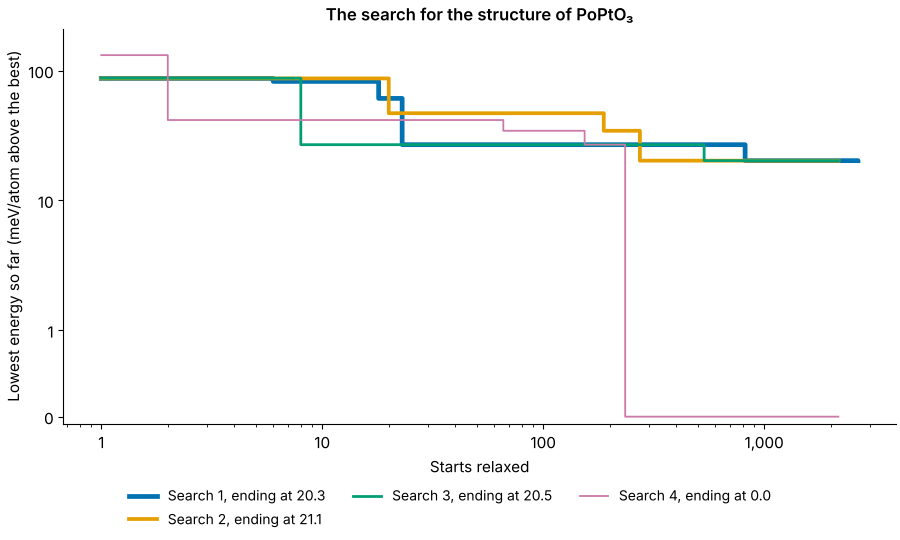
The lowest energy against the number of starts in 4 independent searches, which ended at 20.3, 21.1, 20.5 and 0.0 meV/atom above the lowest state. The curves use each state's final energy, so a curve can fall below the end that its search recorded. They were then merged, and 1,320 more starts, not shown, found nothing lower. The energy axis is linear up to 1 meV/atom and logarithmic above.

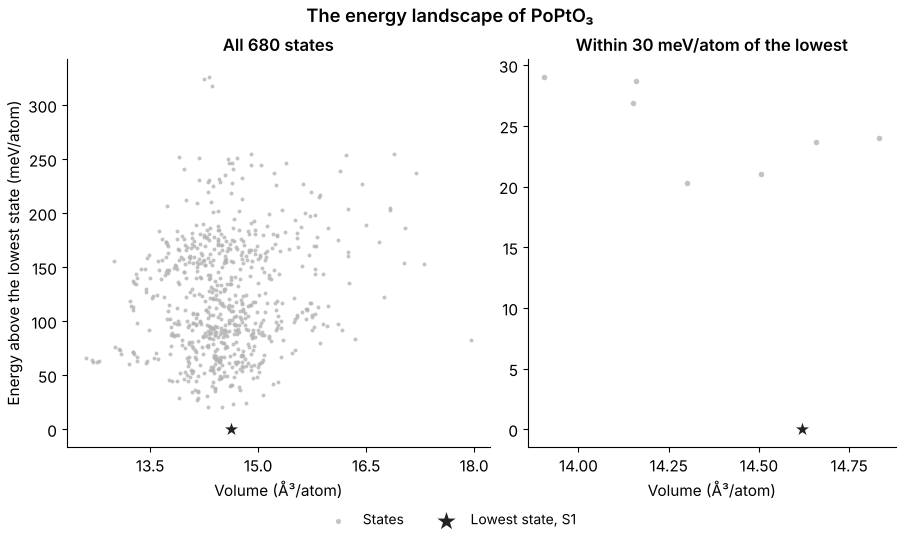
The energy and volume of the 680 states that the search relaxed fully, of which 8 lie within 30 meV/atom of the lowest. The lowest, S1, has space group P1 and 14.62 Å³/atom. Only the lower starts were followed to the end, so high states are under-counted.

## The low-lying structures

S1, with 20 atoms in the cell that was calculated:
P1; a 4.749, b 6.231, c 9.880, α 90.0, β 90.0, γ 90.0
Po 0.929 0.751 0.703
Po 0.072 0.250 0.296
Po 0.571 0.750 0.203
Po 0.429 0.250 0.797
Pt 0.998 0.000 0.000
Pt 0.501 0.500 0.500
Pt 0.998 0.501 0.001
Pt 0.500 0.000 0.500
O 0.343 0.750 0.396
O 0.156 0.750 0.896
O 0.657 0.250 0.604
O 0.843 0.250 0.104
O 0.749 0.008 0.337
O 0.752 0.490 0.837
O 0.254 0.510 0.663
O 0.246 0.990 0.163
O 0.253 0.990 0.663
O 0.248 0.508 0.162
O 0.748 0.491 0.337
O 0.753 0.010 0.837
Po has 5 O at 2.18–2.26 Å; Pt has 4 O at 1.99–2.01 Å.
Volume 14.62 Å³/atom. Energy 0.0 meV/atom.
By those neighbours, the Po polyhedra share corners with one another and form sheets; the Pt polyhedra share corners with one another and form chains. All the bonds between cations and anions together form a three-dimensional network.

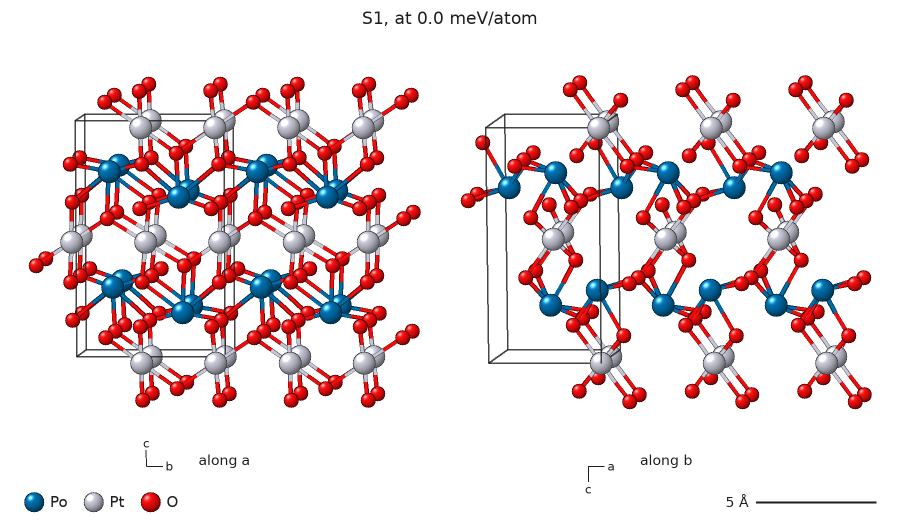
S1, at 0.0 meV/atom, seen along a (left) and along b (right), with its conventional cell outlined.

S2, with 10 atoms in the cell that was calculated:
P1; a 4.598, b 5.187, c 6.073, α 89.9, β 89.9, γ 80.9
Po 0.404 0.828 0.250
Po 0.596 0.173 0.750
Pt 0.000 0.500 0.000
Pt 0.000 0.500 0.500
O 0.735 0.843 0.500
O 0.267 0.158 0.001
O 0.729 0.441 0.250
O 0.271 0.559 0.750
O 0.265 0.156 0.501
O 0.735 0.843 0.000
Po has 5 O at 2.16–2.31 Å; Pt has 4 O at 1.99–2.02 Å.
Volume 14.30 Å³/atom. Energy +20.3 meV/atom.
By those neighbours, the Po polyhedra share edges with one another and form chains; the Pt polyhedra share corners with one another and form chains. All the bonds between cations and anions together form sheets.

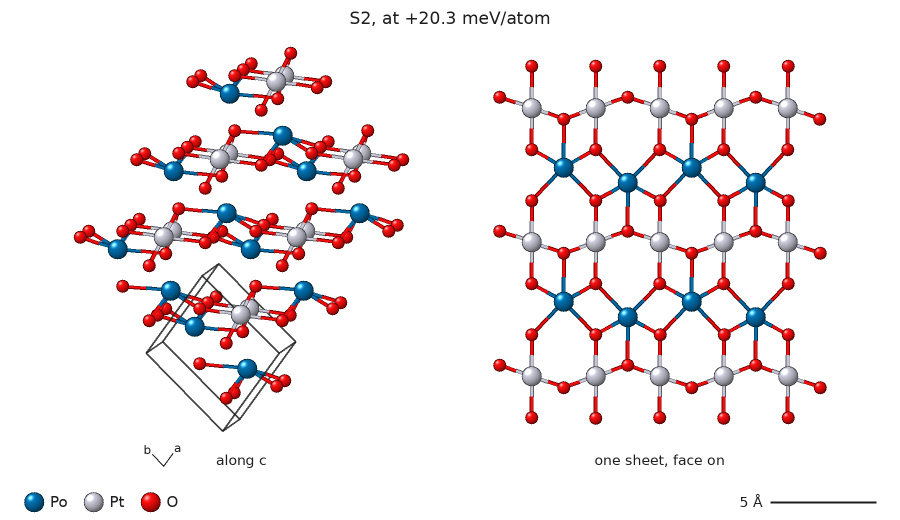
S2, at +20.3 meV/atom, seen along c (left) and as one sheet, face on (right), with its conventional cell outlined.

S3, with 60 atoms in the cell that was calculated:
P1; a 6.237, b 10.914, c 13.678, α 110.8, β 90.0, γ 90.0
Po 0.249 0.007 0.710
Po 0.749 0.993 0.290
Po 0.249 0.243 0.418
Po 0.749 0.758 0.581
Po 0.249 0.344 0.046
Po 0.750 0.303 0.615
Po 0.250 0.552 0.752
Po 0.749 0.112 0.907
Po 0.249 0.698 0.385
Po 0.750 0.656 0.955
Po 0.250 0.888 0.093
Po 0.749 0.449 0.249
Pt 0.001 0.500 0.500
Pt 0.500 0.001 0.499
Pt 0.500 0.500 0.500
Pt 0.000 0.001 0.499
Pt 0.001 0.834 0.836
Pt 0.502 0.332 0.828
Pt 0.500 0.834 0.835
Pt 0.999 0.332 0.828
Pt 0.000 0.164 0.164
Pt 0.498 0.667 0.172
Pt 0.500 0.164 0.163
Pt 0.002 0.667 0.172
O 0.021 0.189 0.515
O 0.250 0.625 0.523
O 0.982 0.813 0.486
O 0.750 0.377 0.478
O 0.750 0.074 0.593
O 0.516 0.860 0.699
O 0.518 0.813 0.486
O 0.015 0.138 0.300
O 0.250 0.927 0.405
O 0.485 0.139 0.300
O 0.479 0.189 0.515
O 0.984 0.861 0.700
O 0.250 0.348 0.742
O 0.250 0.956 0.852
O 0.750 0.317 0.917
O 0.750 0.712 0.817
O 0.992 0.524 0.860
O 0.511 0.193 0.028
O 0.487 0.141 0.804
O 0.010 0.467 0.634
O 0.012 0.141 0.803
O 0.492 0.468 0.635
O 0.509 0.524 0.860
O 0.989 0.194 0.028
O 0.250 0.682 0.083
O 0.250 0.287 0.183
O 0.750 0.652 0.258
O 0.750 0.043 0.147
O 0.989 0.858 0.197
O 0.510 0.534 0.366
O 0.490 0.475 0.142
O 0.012 0.805 0.971
O 0.009 0.475 0.142
O 0.490 0.806 0.972
O 0.512 0.858 0.197
O 0.991 0.535 0.367
Po has 4 to 6 O at 2.15–2.41 Å; Pt has 4 O at 1.98–2.02 Å.
Volume 14.51 Å³/atom. Energy +21.0 meV/atom.
By those neighbours, the Po polyhedra share corners with one another and form sheets; the Pt polyhedra share corners with one another and form chains. All the bonds between cations and anions together form a three-dimensional network.

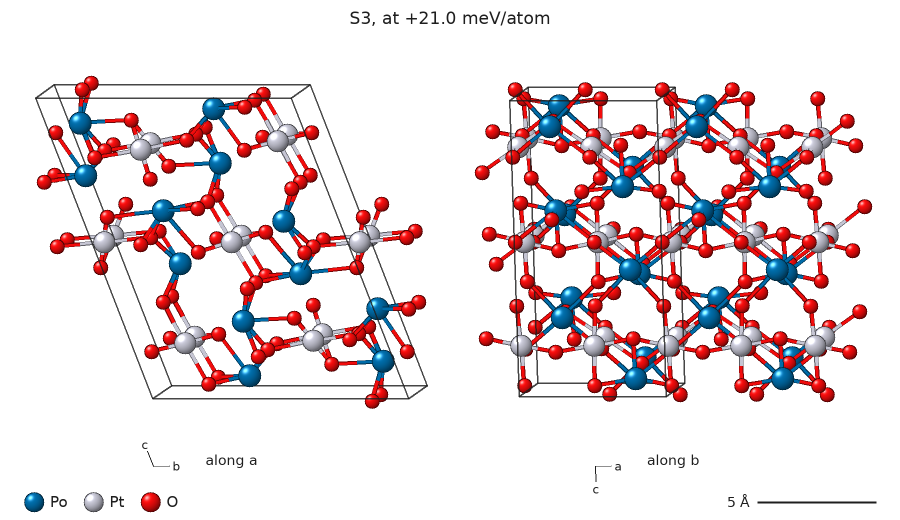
S3, at +21.0 meV/atom, seen along a (left) and along b (right), with its conventional cell outlined.

S4, with 30 atoms in the cell that was calculated:
P1; a 6.076, b 6.373, c 11.587, α 99.6, β 96.2, γ 90.1
Po 0.768 0.083 0.088
Po 0.232 0.916 0.911
Po 0.840 0.746 0.407
Po 0.306 0.583 0.235
Po 0.694 0.416 0.765
Po 0.159 0.252 0.592
Pt 0.000 0.500 0.000
Pt 0.500 0.500 0.000
Pt 0.076 0.167 0.323
Pt 0.572 0.168 0.322
Pt 0.925 0.833 0.677
Pt 0.430 0.832 0.678
O 0.002 0.817 0.024
O 0.996 0.184 0.976
O 0.301 0.215 0.217
O 0.700 0.784 0.784
O 0.504 0.818 0.026
O 0.496 0.183 0.974
O 0.078 0.484 0.349
O 0.066 0.850 0.297
O 0.158 0.884 0.569
O 0.772 0.452 0.108
O 0.577 0.484 0.349
O 0.561 0.851 0.302
O 0.934 0.150 0.703
O 0.920 0.515 0.650
O 0.228 0.549 0.893
O 0.843 0.117 0.432
O 0.440 0.149 0.697
O 0.422 0.517 0.652
Po has 5 or 6 O at 2.15–2.57 Å (uncounted ones from 2.58); Pt has 4 O at 1.98–2.05 Å.
Volume 14.66 Å³/atom. Energy +23.7 meV/atom.
By those neighbours, the Po polyhedra share corners and edges with one another and form chains; the Pt polyhedra share corners with one another and form chains. All the bonds between cations and anions together form sheets.

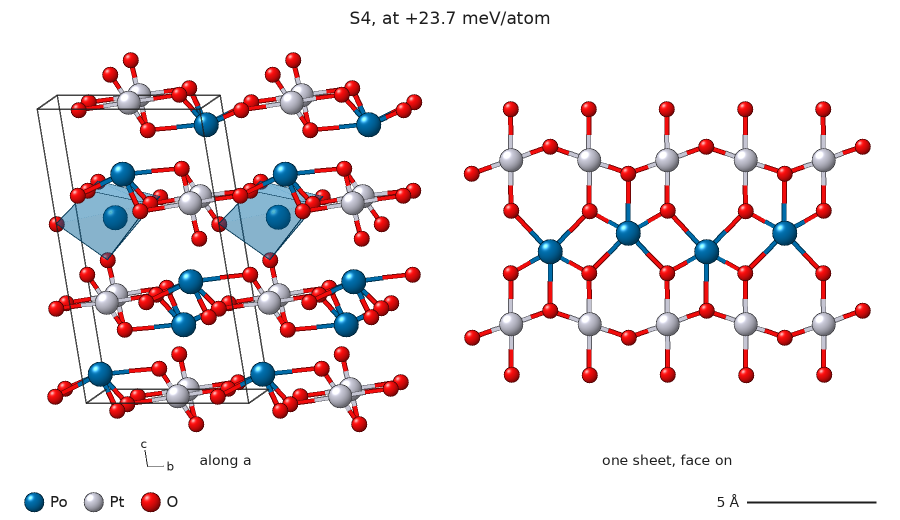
S4, at +23.7 meV/atom, seen along a (left) and as one sheet, face on (right), with its conventional cell outlined. Polyhedra are drawn round Po where four to nine neighbours enclose it.

S5, with 20 atoms in the cell that was calculated:
P1; a 6.087, b 6.378, c 7.790, α 84.1, β 80.5, γ 89.8
Po 0.332 0.709 0.138
Po 0.668 0.290 0.862
Po 0.222 0.212 0.603
Po 0.778 0.787 0.396
Pt 0.948 0.754 0.736
Pt 0.557 0.247 0.263
Pt 0.052 0.246 0.265
Pt 0.443 0.753 0.738
O 0.563 0.943 0.223
O 0.061 0.944 0.225
O 0.335 0.350 0.103
O 0.437 0.058 0.777
O 0.665 0.650 0.898
O 0.938 0.056 0.774
O 0.456 0.449 0.698
O 0.960 0.446 0.706
O 0.231 0.852 0.579
O 0.544 0.552 0.303
O 0.770 0.148 0.422
O 0.038 0.554 0.291
Po has 5 O at 2.14–2.34 Å; Pt has 4 O at 1.98–2.05 Å.
Volume 14.83 Å³/atom. Energy +24.0 meV/atom.
By those neighbours, the Po polyhedra share edges with one another and form chains; the Pt polyhedra share corners with one another and form chains. All the bonds between cations and anions together form sheets.

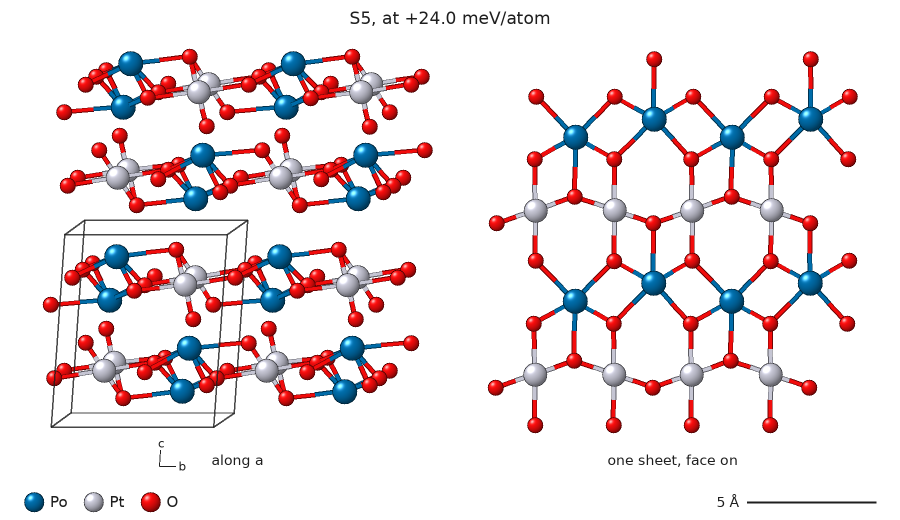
S5, at +24.0 meV/atom, seen along a (left) and as one sheet, face on (right), with its conventional cell outlined.

S6, with 10 atoms in the cell that was calculated:
P-1; a 3.885, b 5.327, c 6.837, α 90.1, β 90.1, γ 90.3
Po 2i 0.835 0.529 0.250
Pt 1b 0.000 0.000 0.500
Pt 1a 0.000 0.000 0.000
O 2i 0.763 0.329 0.945
O 2i 0.762 0.329 0.554
O 2i 0.876 0.819 0.750
Po has 5 O at 2.17–2.36 Å; Pt has 4 O at 2.02 Å.
Volume 14.15 Å³/atom. Energy +26.9 meV/atom.
By those neighbours, the Po polyhedra share edges with one another and form chains; the Pt polyhedra share corners with one another and form chains. All the bonds between cations and anions together form sheets.

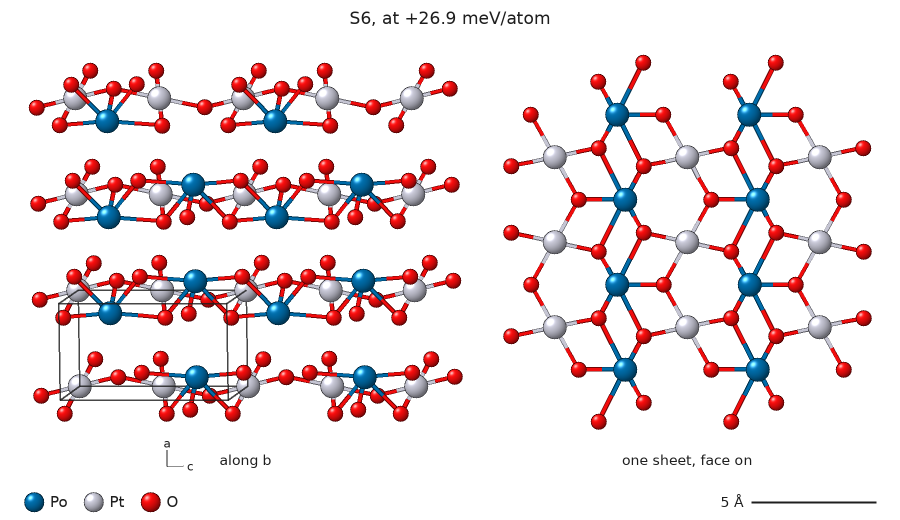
S6, at +26.9 meV/atom, seen along b (left) and as one sheet, face on (right), with its conventional cell outlined.

S7, with 10 atoms in the cell that was calculated:
P1; a 3.882, b 5.334, c 6.837, α 90.0, β 90.0, γ 90.2
Po 0.334 0.029 0.249
Po 0.664 0.971 0.750
Pt 0.500 0.500 0.500
Pt 0.501 0.500 0.000
O 0.737 0.170 0.055
O 0.736 0.171 0.446
O 0.264 0.830 0.555
O 0.264 0.829 0.946
O 0.376 0.320 0.750
O 0.624 0.681 0.250
Po has 5 O at 2.17–2.36 Å; Pt has 4 O at 2.02 Å.
Volume 14.16 Å³/atom. Energy +28.7 meV/atom.
By those neighbours, the Po polyhedra share edges with one another and form chains; the Pt polyhedra share corners with one another and form chains. All the bonds between cations and anions together form sheets.

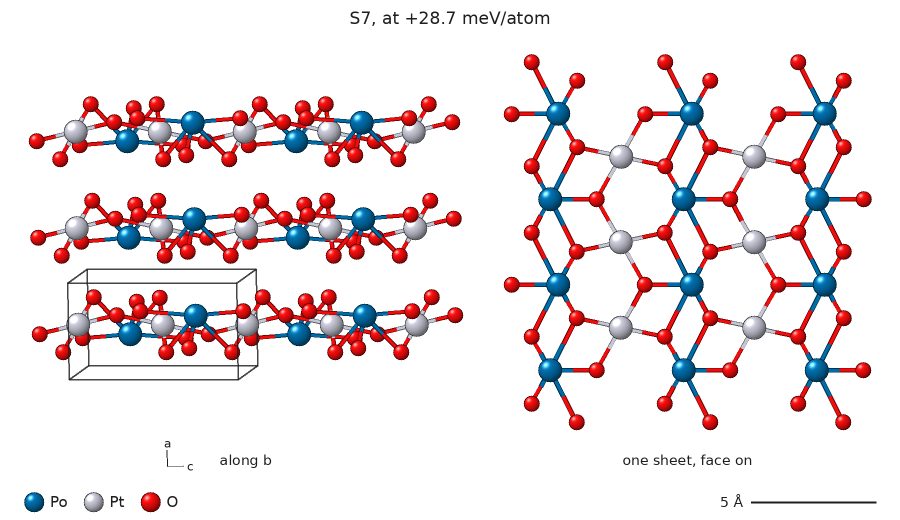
S7, at +28.7 meV/atom, seen along b (left) and as one sheet, face on (right), with its conventional cell outlined.

S8, with 20 atoms in the cell that was calculated:
P1; a 4.163, b 7.776, c 8.591, α 90.0, β 89.9, γ 90.0
Po 0.080 0.268 0.303
Po 0.579 0.232 0.696
Po 0.919 0.768 0.197
Po 0.420 0.732 0.804
Pt 0.490 0.606 0.415
Pt 0.989 0.894 0.586
Pt 0.511 0.106 0.085
Pt 0.011 0.394 0.915
O 0.680 0.368 0.434
O 0.180 0.132 0.565
O 0.320 0.868 0.066
O 0.821 0.632 0.934
O 0.777 0.038 0.270
O 0.278 0.462 0.730
O 0.222 0.539 0.231
O 0.723 0.961 0.770
O 0.769 0.322 0.106
O 0.270 0.178 0.893
O 0.230 0.822 0.393
O 0.731 0.678 0.607
Po has 5 O at 2.15–2.53 Å; Pt has 4 O at 2.00–2.02 Å.
Volume 13.91 Å³/atom. Energy +29.0 meV/atom.
By those neighbours, the Po polyhedra share corners with one another and form a three-dimensional network; the Pt polyhedra share corners with one another and form chains. All the bonds between cations and anions together form a three-dimensional network.

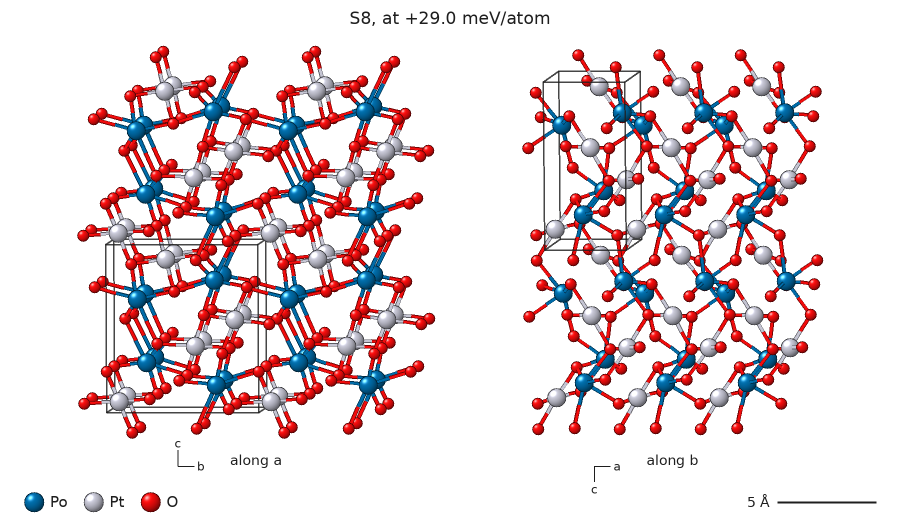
S8, at +29.0 meV/atom, seen along a (left) and along b (right), with its conventional cell outlined.

S9, with 30 atoms in the cell that was calculated:
P1; a 6.162, b 6.378, c 11.015, α 81.9, β 89.9, γ 90.0
Po 0.251 0.907 0.244
Po 0.751 0.741 0.424
Po 0.250 0.466 0.909
Po 0.749 0.535 0.092
Po 0.250 0.258 0.575
Po 0.750 0.092 0.755
Pt 0.001 0.319 0.337
Pt 0.501 0.320 0.337
Pt 0.000 0.000 0.001
Pt 0.499 0.000 0.000
Pt 0.001 0.680 0.663
Pt 0.499 0.680 0.663
O 0.998 0.635 0.304
O 0.999 0.004 0.360
O 0.749 0.893 0.109
O 0.250 0.623 0.554
O 0.503 0.636 0.305
O 0.502 0.005 0.360
O 0.975 0.311 0.003
O 0.025 0.690 0.998
O 0.750 0.734 0.771
O 0.251 0.266 0.228
O 0.525 0.311 0.003
O 0.473 0.690 0.998
O 0.001 0.995 0.639
O 0.002 0.364 0.696
O 0.751 0.377 0.446
O 0.250 0.107 0.892
O 0.498 0.995 0.640
O 0.497 0.364 0.695
Po has 5 O at 2.15–2.36 Å; Pt has 4 O at 1.99–2.02 Å.
Volume 14.29 Å³/atom. Energy +31.0 meV/atom.
By those neighbours, the Po polyhedra share edges with one another and form chains; the Pt polyhedra share corners with one another and form chains. All the bonds between cations and anions together form sheets.

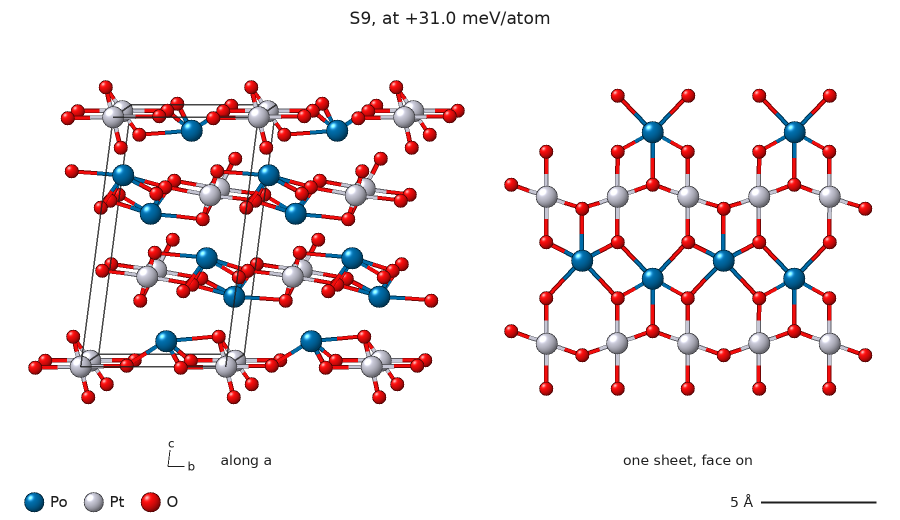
S9, at +31.0 meV/atom, seen along a (left) and as one sheet, face on (right), with its conventional cell outlined.

S10, with 30 atoms in the cell that was calculated:
P1; a 6.035, b 6.381, c 12.158, α 99.4, β 101.8, γ 90.3
Po 0.853 0.910 0.238
Po 0.284 0.747 0.068
Po 0.783 0.580 0.583
Po 0.217 0.419 0.417
Po 0.715 0.252 0.932
Po 0.146 0.089 0.762
Pt 0.071 0.332 0.156
Pt 0.567 0.333 0.155
Pt 0.001 0.000 0.500
Pt 0.502 0.000 0.500
Pt 0.929 0.669 0.845
Pt 0.434 0.667 0.845
O 0.078 0.649 0.180
O 0.057 0.014 0.130
O 0.210 0.050 0.395
O 0.725 0.621 0.949
O 0.577 0.648 0.181
O 0.554 0.015 0.135
O 0.016 0.319 0.528
O 0.984 0.682 0.471
O 0.140 0.719 0.739
O 0.860 0.282 0.262
O 0.517 0.315 0.519
O 0.484 0.685 0.480
O 0.942 0.986 0.870
O 0.920 0.351 0.819
O 0.275 0.379 0.052
O 0.792 0.950 0.605
O 0.447 0.985 0.865
O 0.421 0.352 0.820
Po has 5 O at 2.14–2.34 Å; Pt has 4 O at 1.98–2.05 Å.
Volume 15.06 Å³/atom. Energy +32.2 meV/atom.
By those neighbours, the Po polyhedra share edges with one another and form chains; the Pt polyhedra share corners with one another and form chains. All the bonds between cations and anions together form sheets.

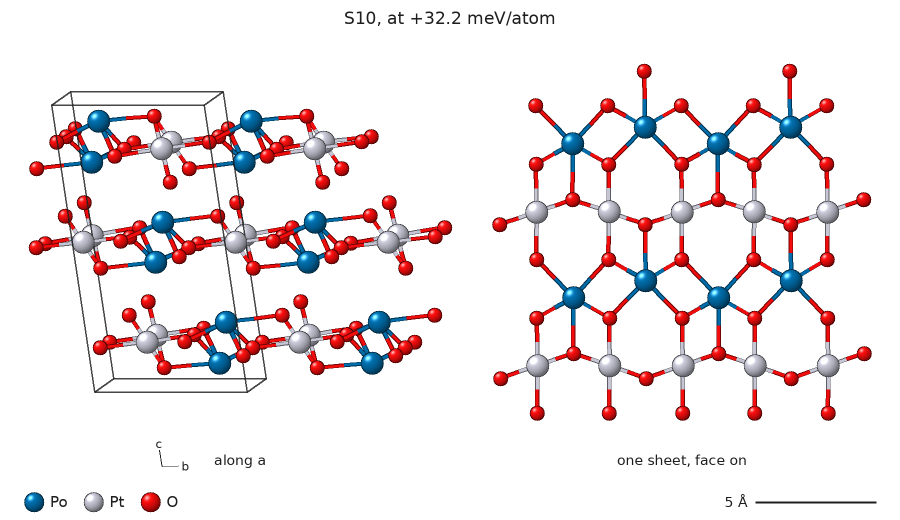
S10, at +32.2 meV/atom, seen along a (left) and as one sheet, face on (right), with its conventional cell outlined.

S11, with 60 atoms in the cell that was calculated:
P1; a 4.238, b 12.054, c 16.667, α 86.4, β 89.7, γ 89.8
Po 0.818 0.370 0.935
Po 0.112 0.484 0.243
Po 0.609 0.702 0.101
Po 0.046 0.516 0.755
Po 0.841 0.710 0.597
Po 0.108 0.823 0.911
Po 0.599 0.040 0.769
Po 0.353 0.820 0.410
Po 0.843 0.030 0.274
Po 0.096 0.157 0.578
Po 0.603 0.370 0.436
Po 0.047 0.176 0.091
Pt 0.984 0.096 0.924
Pt 0.490 0.594 0.923
Pt 0.978 0.263 0.758
Pt 0.490 0.426 0.089
Pt 0.983 0.434 0.588
Pt 0.479 0.929 0.590
Pt 0.985 0.594 0.421
Pt 0.492 0.764 0.757
Pt 0.989 0.757 0.257
Pt 0.494 0.259 0.257
Pt 0.990 0.925 0.094
Pt 0.478 0.095 0.424
O 0.353 0.575 0.039
O 0.103 0.245 0.874
O 0.645 0.614 0.807
O 0.853 0.608 0.305
O 0.761 0.522 0.152
O 0.717 0.387 0.798
O 0.179 0.482 0.886
O 0.251 0.660 0.191
O 0.177 0.341 0.027
O 0.244 0.804 0.048
O 0.755 0.712 0.966
O 0.715 0.191 0.993
O 0.351 0.911 0.707
O 0.114 0.581 0.537
O 0.225 0.995 0.358
O 0.864 0.946 0.977
O 0.755 0.860 0.821
O 0.223 0.809 0.545
O 0.610 0.946 0.474
O 0.242 0.998 0.858
O 0.183 0.680 0.693
O 0.228 0.139 0.714
O 0.733 0.051 0.633
O 0.721 0.534 0.655
O 0.351 0.244 0.372
O 0.120 0.907 0.209
O 0.647 0.277 0.141
O 0.856 0.284 0.641
O 0.734 0.193 0.490
O 0.725 0.046 0.138
O 0.186 0.147 0.222
O 0.231 0.332 0.521
O 0.723 0.854 0.323
O 0.248 0.474 0.378
O 0.758 0.377 0.300
O 0.722 0.715 0.463
Po has 5 O at 2.14–2.37 Å; Pt has 4 O at 1.98–2.05 Å.
Volume 14.16 Å³/atom. Energy +34.4 meV/atom.
By those neighbours, the Po polyhedra share corners and edges with one another and form sheets; the Pt polyhedra share corners with one another and form chains. All the bonds between cations and anions together form a three-dimensional network.

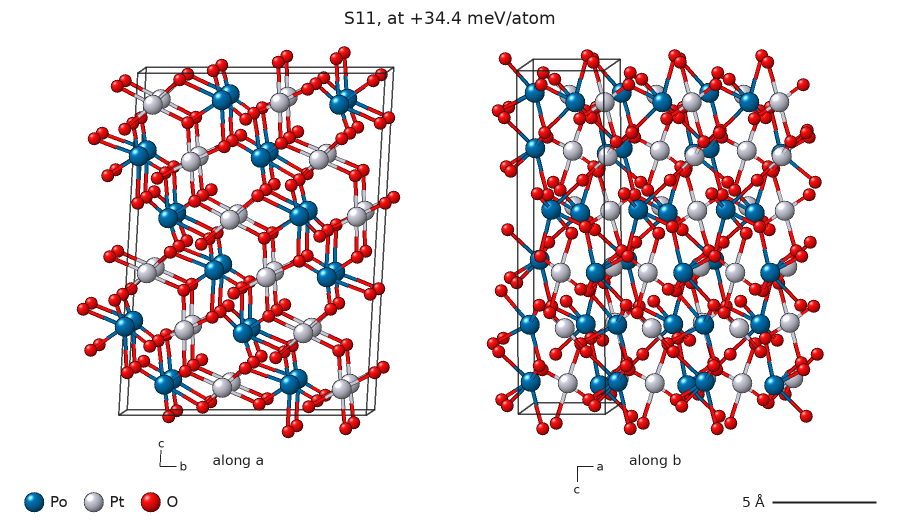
S11, at +34.4 meV/atom, seen along a (left) and along b (right), with its conventional cell outlined.

S12, with 10 atoms in the cell that was calculated:
P21; a 5.328, b 4.260, c 6.215, α 90.0, β 93.1, γ 90.0
Po 2a 0.277 0.729 0.363
Pt 2a 0.247 0.307 0.005
O 2a 0.330 0.128 0.563
O 2a 0.993 0.559 0.827
O 2a 0.508 0.527 0.836
Po has 4 O at 2.11–2.29 Å; Pt has 4 O at 1.99–2.01 Å.
Volume 14.09 Å³/atom. Energy +34.4 meV/atom.
By those neighbours, the Po polyhedra share corners with one another and form chains; the Pt polyhedra share corners with one another and form sheets. All the bonds between cations and anions together form a three-dimensional network.

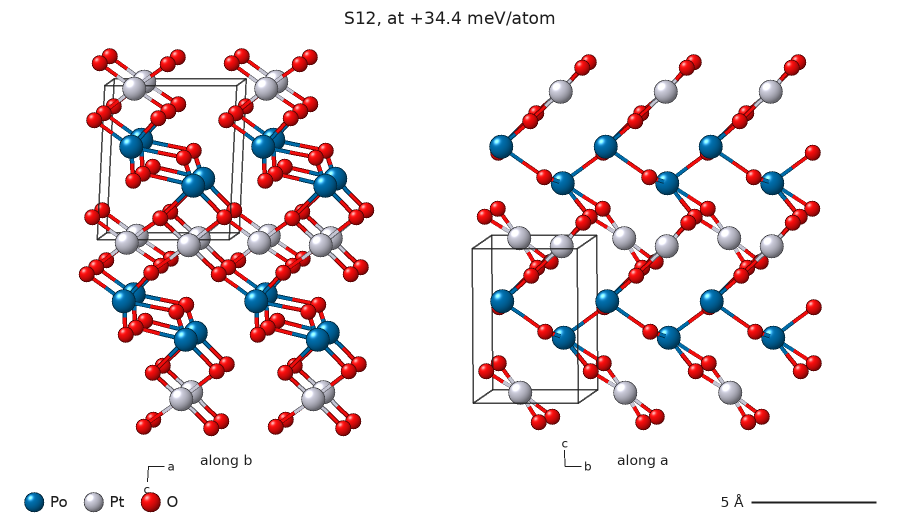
S12, at +34.4 meV/atom, seen along b (left) and along a (right), with its conventional cell outlined.

S13, with 60 atoms in the cell that was calculated:
P1; a 6.217, b 10.942, c 13.701, α 112.0, β 90.0, γ 90.0
Po 0.500 0.985 0.285
Po 0.999 0.002 0.693
Po 0.500 0.749 0.604
Po 0.999 0.234 0.417
Po 0.499 0.634 0.972
Po 0.999 0.700 0.398
Po 0.499 0.451 0.250
Po 0.000 0.885 0.079
Po 0.499 0.300 0.615
Po 0.999 0.337 0.044
Po 0.499 0.102 0.903
Po 0.000 0.546 0.755
Pt 0.252 0.498 0.503
Pt 0.749 0.996 0.504
Pt 0.749 0.498 0.503
Pt 0.251 0.996 0.504
Pt 0.248 0.154 0.160
Pt 0.753 0.664 0.167
Pt 0.752 0.154 0.160
Pt 0.247 0.664 0.167
Pt 0.251 0.823 0.841
Pt 0.750 0.322 0.826
Pt 0.750 0.823 0.841
Pt 0.251 0.322 0.826
O 0.256 0.812 0.501
O 0.500 0.372 0.478
O 0.238 0.181 0.510
O 0.000 0.622 0.528
O 0.000 0.923 0.408
O 0.765 0.134 0.298
O 0.762 0.181 0.510
O 0.238 0.864 0.712
O 0.500 0.071 0.599
O 0.765 0.863 0.711
O 0.744 0.813 0.501
O 0.235 0.134 0.298
O 0.500 0.653 0.257
O 0.500 0.034 0.144
O 0.000 0.676 0.078
O 0.000 0.280 0.181
O 0.237 0.472 0.141
O 0.729 0.783 0.971
O 0.743 0.856 0.194
O 0.262 0.532 0.369
O 0.258 0.855 0.194
O 0.738 0.533 0.370
O 0.762 0.472 0.141
O 0.272 0.784 0.971
O 0.500 0.308 0.915
O 0.500 0.715 0.760
O 0.000 0.338 0.740
O 0.000 0.927 0.921
O 0.228 0.132 0.803
O 0.764 0.459 0.634
O 0.735 0.514 0.858
O 0.265 0.186 0.026
O 0.266 0.514 0.857
O 0.734 0.187 0.026
O 0.772 0.132 0.802
O 0.237 0.460 0.634
Po has 4 to 6 O at 2.12–2.43 Å; Pt has 4 O at 1.98–2.03 Å.
Volume 14.41 Å³/atom. Energy +35.4 meV/atom.
By those neighbours, the Po polyhedra share corners with one another and form sheets; the Pt polyhedra share corners with one another and form chains. All the bonds between cations and anions together form a three-dimensional network.

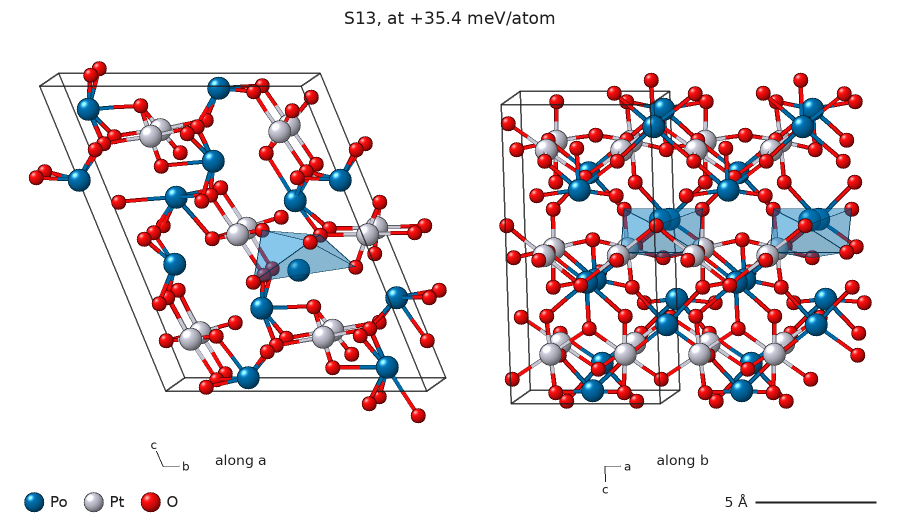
S13, at +35.4 meV/atom, seen along a (left) and along b (right), with its conventional cell outlined. Polyhedra are drawn round Po where four to nine neighbours enclose it.

S14, with 60 atoms in the cell that was calculated:
P1; a 4.253, b 12.043, c 16.629, α 86.3, β 89.8, γ 89.9
Po 0.495 0.344 0.925
Po 0.111 0.481 0.244
Po 0.609 0.701 0.103
Po 0.013 0.509 0.759
Po 0.848 0.707 0.599
Po 0.111 0.819 0.913
Po 0.608 0.036 0.770
Po 0.360 0.816 0.412
Po 0.849 0.028 0.275
Po 0.100 0.155 0.579
Po 0.604 0.367 0.437
Po 0.013 0.176 0.089
Pt 0.990 0.092 0.926
Pt 0.493 0.593 0.925
Pt 0.985 0.260 0.758
Pt 0.493 0.425 0.091
Pt 0.982 0.431 0.590
Pt 0.485 0.927 0.592
Pt 0.987 0.591 0.423
Pt 0.491 0.761 0.758
Pt 0.991 0.755 0.259
Pt 0.491 0.256 0.258
Pt 0.988 0.923 0.095
Pt 0.481 0.092 0.426
O 0.356 0.574 0.041
O 0.135 0.240 0.874
O 0.643 0.612 0.809
O 0.854 0.606 0.307
O 0.761 0.522 0.155
O 0.680 0.379 0.792
O 0.182 0.478 0.891
O 0.253 0.658 0.193
O 0.179 0.342 0.026
O 0.247 0.804 0.049
O 0.755 0.712 0.968
O 0.680 0.176 0.993
O 0.353 0.909 0.708
O 0.118 0.578 0.539
O 0.231 0.992 0.359
O 0.859 0.943 0.977
O 0.763 0.857 0.821
O 0.231 0.806 0.547
O 0.616 0.943 0.475
O 0.257 0.995 0.861
O 0.180 0.674 0.696
O 0.246 0.140 0.715
O 0.742 0.047 0.635
O 0.716 0.531 0.654
O 0.350 0.240 0.374
O 0.121 0.905 0.210
O 0.644 0.277 0.142
O 0.852 0.280 0.642
O 0.736 0.191 0.491
O 0.719 0.042 0.140
O 0.182 0.146 0.221
O 0.235 0.329 0.524
O 0.726 0.851 0.324
O 0.248 0.471 0.380
O 0.758 0.374 0.301
O 0.727 0.712 0.464
Po has 5 O at 2.14–2.38 Å; Pt has 4 O at 1.98–2.04 Å.
Volume 14.16 Å³/atom. Energy +35.7 meV/atom.
By those neighbours, the Po polyhedra share corners and edges with one another and form sheets; the Pt polyhedra share corners with one another and form chains. All the bonds between cations and anions together form a three-dimensional network.

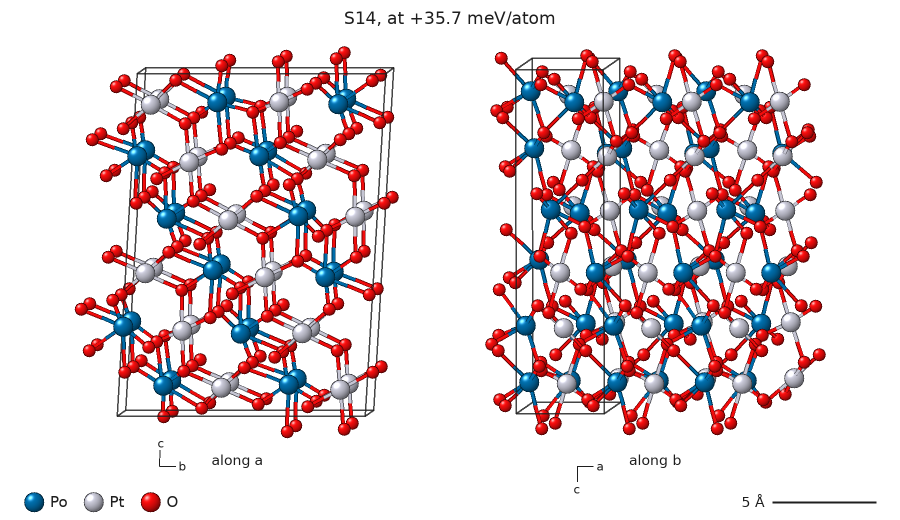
S14, at +35.7 meV/atom, seen along a (left) and along b (right), with its conventional cell outlined.

S15, with 30 atoms in the cell that was calculated:
P1; a 6.158, b 6.389, c 11.571, α 102.1, β 96.2, γ 90.0
Po 0.767 0.983 0.088
Po 0.232 0.021 0.911
Po 0.845 0.744 0.409
Po 0.311 0.567 0.237
Po 0.691 0.431 0.766
Po 0.157 0.256 0.593
Pt 0.999 0.502 0.998
Pt 0.499 0.502 0.999
Pt 0.080 0.158 0.325
Pt 0.575 0.157 0.323
Pt 0.919 0.839 0.675
Pt 0.425 0.840 0.678
O 0.771 0.623 0.104
O 0.228 0.380 0.893
O 0.304 0.198 0.220
O 0.696 0.800 0.781
O 0.474 0.811 0.995
O 0.526 0.193 0.003
O 0.077 0.476 0.347
O 0.075 0.840 0.300
O 0.155 0.885 0.570
O 0.979 0.195 0.007
O 0.588 0.472 0.344
O 0.555 0.842 0.310
O 0.924 0.157 0.701
O 0.924 0.522 0.654
O 0.020 0.809 0.992
O 0.845 0.113 0.431
O 0.446 0.155 0.690
O 0.413 0.525 0.656
Po has 5 or 6 O at 2.16–2.56 Å; Pt has 4 O at 1.98–2.05 Å.
Volume 14.75 Å³/atom. Energy +36.4 meV/atom.
By those neighbours, the Po polyhedra share edges with one another and form chains; the Pt polyhedra share corners with one another and form chains. All the bonds between cations and anions together form sheets.

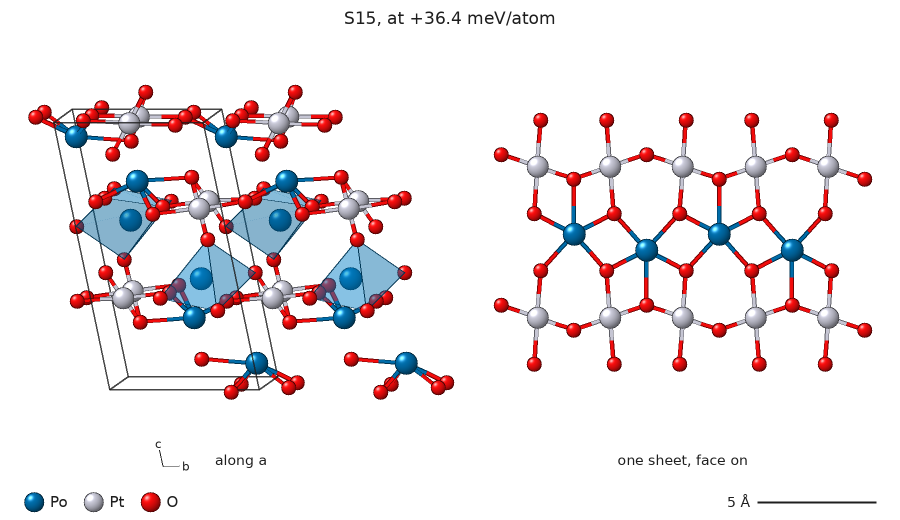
S15, at +36.4 meV/atom, seen along a (left) and as one sheet, face on (right), with its conventional cell outlined. Polyhedra are drawn round Po where four to nine neighbours enclose it.

S16, with 10 atoms in the cell that was calculated:
P1; a 4.258, b 5.328, c 6.237, α 86.7, β 89.9, γ 90.0
Po 0.730 0.777 0.638
Po 0.229 0.223 0.362
Pt 0.307 0.748 0.996
Pt 0.807 0.253 0.005
O 0.128 0.830 0.438
O 0.629 0.170 0.560
O 0.559 0.493 0.172
O 0.060 0.507 0.828
O 0.526 0.007 0.163
O 0.025 0.993 0.837
Po has 4 O at 2.11–2.29 Å; Pt has 4 O at 1.99–2.01 Å.
Volume 14.12 Å³/atom. Energy +36.6 meV/atom.
By those neighbours, the Po polyhedra share corners with one another and form chains; the Pt polyhedra share corners with one another and form sheets. All the bonds between cations and anions together form a three-dimensional network.

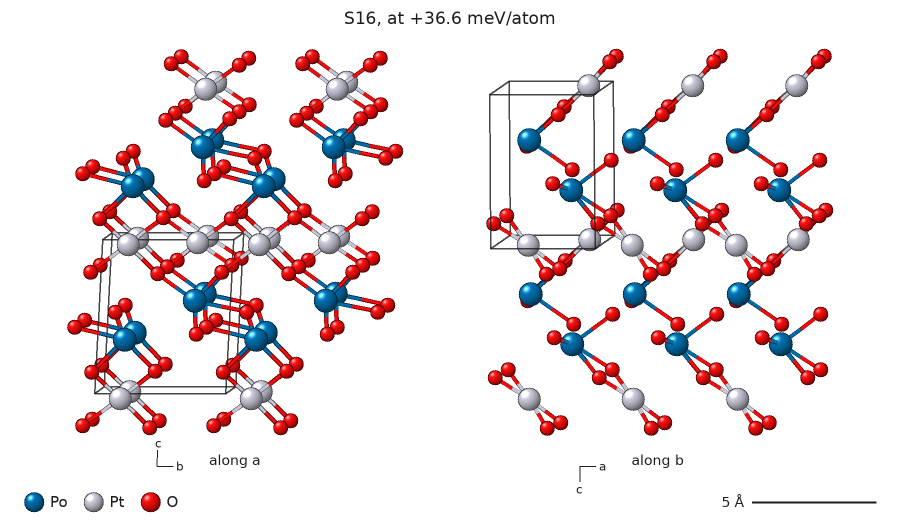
S16, at +36.6 meV/atom, seen along a (left) and along b (right), with its conventional cell outlined.

S17, with 20 atoms in the cell that was calculated:
P1; a 6.207, b 6.390, c 7.261, α 90.1, β 90.0, γ 90.0
Po 0.751 0.448 0.135
Po 0.251 0.557 0.869
Po 0.250 0.943 0.368
Po 0.750 0.053 0.634
Pt 0.500 0.497 0.499
Pt 0.000 0.498 0.499
Pt 0.000 0.002 0.000
Pt 0.501 0.003 0.000
O 0.750 0.414 0.660
O 0.750 0.086 0.161
O 0.250 0.918 0.840
O 0.249 0.581 0.339
O 0.521 0.693 0.016
O 0.979 0.807 0.514
O 0.479 0.188 0.485
O 0.020 0.312 0.985
O 0.020 0.188 0.485
O 0.520 0.807 0.514
O 0.479 0.312 0.986
O 0.980 0.693 0.015
Po has 5 O at 2.17–2.32 Å; Pt has 4 O at 1.98–2.01 Å.
Volume 14.40 Å³/atom. Energy +37.3 meV/atom.
By those neighbours, the Po polyhedra share edges with one another and form chains; the Pt polyhedra share corners with one another and form chains. All the bonds between cations and anions together form sheets.

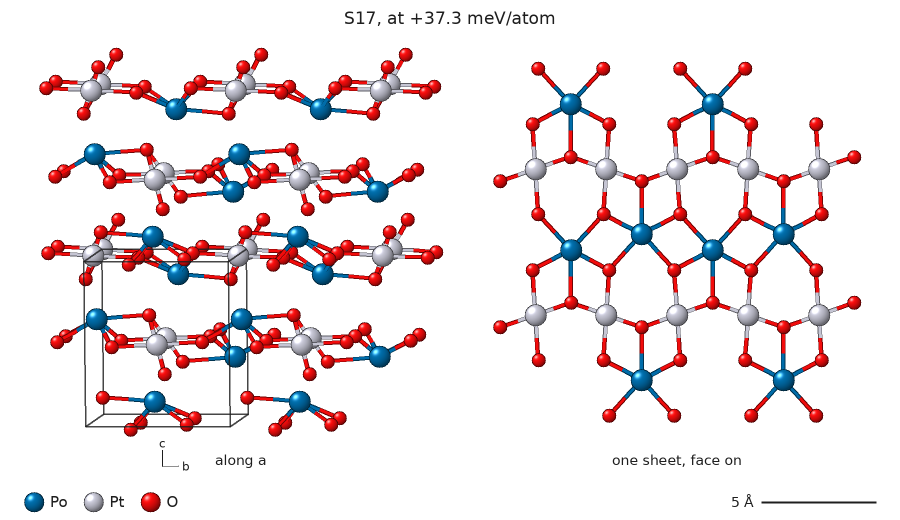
S17, at +37.3 meV/atom, seen along a (left) and as one sheet, face on (right), with its conventional cell outlined.

S18, with 40 atoms in the cell that was calculated:
P1; a 5.358, b 6.848, c 15.843, α 94.3, β 96.3, γ 90.2
Po 0.587 0.309 0.830
Po 0.665 0.817 0.911
Po 0.338 0.184 0.089
Po 0.415 0.692 0.170
Po 0.418 0.223 0.336
Po 0.500 0.737 0.417
Po 0.498 0.265 0.583
Po 0.580 0.779 0.664
Pt 0.130 0.071 0.871
Pt 0.120 0.574 0.865
Pt 0.871 0.928 0.129
Pt 0.882 0.425 0.135
Pt 0.959 0.978 0.376
Pt 0.959 0.479 0.377
Pt 0.039 0.020 0.624
Pt 0.040 0.521 0.624
O 0.464 0.527 0.920
O 0.482 0.131 0.932
O 0.783 0.001 0.815
O 0.769 0.612 0.809
O 0.296 0.819 0.839
O 0.959 0.329 0.898
O 0.233 0.388 0.191
O 0.219 0.998 0.185
O 0.520 0.869 0.068
O 0.538 0.472 0.079
O 0.042 0.671 0.102
O 0.706 0.181 0.161
O 0.307 0.434 0.434
O 0.307 0.043 0.434
O 0.610 0.913 0.318
O 0.611 0.523 0.319
O 0.128 0.724 0.346
O 0.789 0.234 0.407
O 0.388 0.477 0.682
O 0.388 0.086 0.681
O 0.690 0.957 0.565
O 0.692 0.566 0.566
O 0.209 0.766 0.593
O 0.870 0.276 0.654
Po has 5 O at 2.15–2.39 Å; Pt has 4 O at 1.99–2.05 Å.
Volume 14.40 Å³/atom. Energy +37.7 meV/atom.
By those neighbours, the Po polyhedra share edges with one another and form chains; the Pt polyhedra share corners with one another and form chains. All the bonds between cations and anions together form sheets.

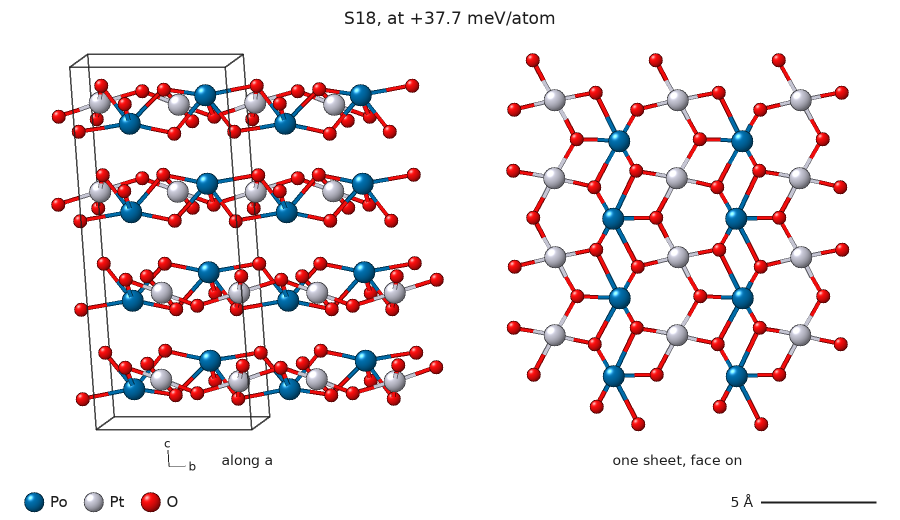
S18, at +37.7 meV/atom, seen along a (left) and as one sheet, face on (right), with its conventional cell outlined.

S19, with 30 atoms in the cell that was calculated:
P1; a 6.119, b 6.375, c 11.578, α 100.0, β 96.4, γ 90.1
Po 0.767 0.098 0.089
Po 0.230 0.920 0.911
Po 0.842 0.754 0.405
Po 0.306 0.588 0.231
Po 0.704 0.284 0.772
Po 0.167 0.336 0.597
Pt 0.998 0.517 0.005
Pt 0.500 0.516 0.004
Pt 0.076 0.174 0.321
Pt 0.575 0.176 0.320
Pt 0.930 0.809 0.683
Pt 0.435 0.811 0.683
O 0.001 0.833 0.027
O 0.990 0.199 0.973
O 0.302 0.222 0.215
O 0.705 0.923 0.788
O 0.505 0.834 0.027
O 0.497 0.198 0.970
O 0.062 0.488 0.336
O 0.082 0.859 0.305
O 0.162 0.697 0.577
O 0.770 0.467 0.111
O 0.574 0.492 0.352
O 0.568 0.858 0.298
O 0.968 0.122 0.686
O 0.902 0.498 0.681
O 0.226 0.562 0.899
O 0.846 0.128 0.428
O 0.430 0.114 0.660
O 0.451 0.503 0.693
Po has 5 O at 2.13–2.38 Å; Pt has 4 O at 1.98–2.04 Å.
Volume 14.73 Å³/atom. Energy +39.2 meV/atom.
By those neighbours, the Po polyhedra share edges with one another and form chains; the Pt polyhedra share corners with one another and form chains. All the bonds between cations and anions together form sheets.

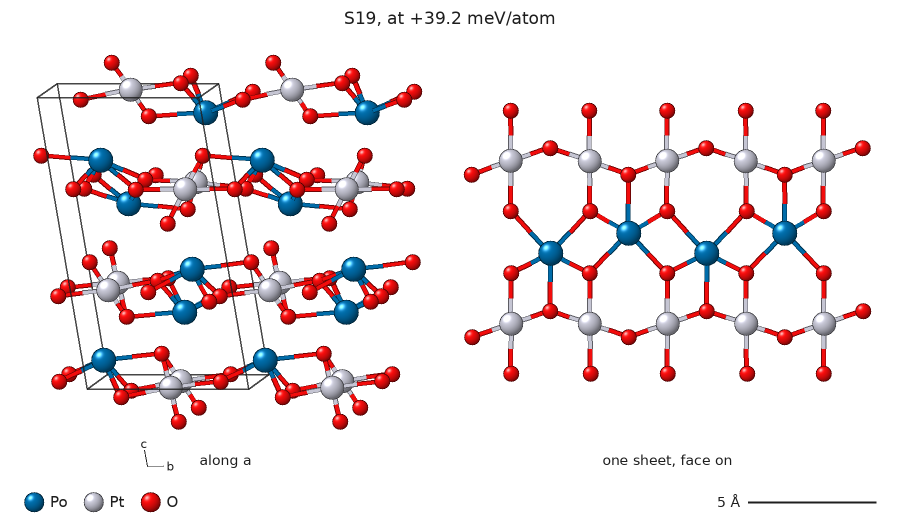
S19, at +39.2 meV/atom, seen along a (left) and as one sheet, face on (right), with its conventional cell outlined.

S20, with 60 atoms in the cell that was calculated:
P1; a 7.768, b 11.052, c 11.263, α 69.5, β 86.8, γ 75.6
Po 0.048 0.293 0.781
Po 0.954 0.710 0.190
Po 0.752 0.792 0.502
Po 0.232 0.205 0.475
Po 0.277 0.703 0.525
Po 0.086 0.799 0.826
Po 0.572 0.202 0.832
Po 0.701 0.293 0.457
Po 0.618 0.705 0.865
Po 0.427 0.793 0.166
Po 0.904 0.204 0.153
Po 0.123 0.458 0.020
Pt 0.660 0.998 0.654
Pt 0.993 0.497 0.490
Pt 0.993 0.998 0.487
Pt 0.330 0.498 0.318
Pt 0.404 0.265 0.150
Pt 0.004 0.003 0.991
Pt 0.339 0.503 0.815
Pt 0.332 0.000 0.821
Pt 0.667 0.495 0.662
Pt 0.337 0.991 0.331
Pt 0.660 0.499 0.151
Pt 0.672 0.994 0.168
O 0.739 0.598 0.489
O 0.846 0.102 0.590
O 0.248 0.396 0.488
O 0.137 0.895 0.385
O 0.350 0.660 0.352
O 0.200 0.160 0.681
O 0.957 0.334 0.467
O 0.471 0.826 0.461
O 0.644 0.329 0.635
O 0.796 0.828 0.300
O 0.026 0.660 0.512
O 0.514 0.161 0.524
O 0.082 0.605 0.813
O 0.191 0.105 0.922
O 0.591 0.396 0.835
O 0.477 0.892 0.722
O 0.688 0.658 0.692
O 0.529 0.163 0.037
O 0.305 0.340 0.790
O 0.807 0.838 0.785
O 0.002 0.339 0.957
O 0.124 0.837 0.625
O 0.368 0.662 0.850
O 0.857 0.166 0.864
O 0.407 0.603 0.147
O 0.549 0.064 0.296
O 0.911 0.392 0.166
O 0.815 0.902 0.053
O 0.007 0.675 0.015
O 0.862 0.160 0.350
O 0.624 0.335 0.128
O 0.146 0.839 0.121
O 0.294 0.341 0.283
O 0.460 0.839 0.962
O 0.701 0.662 0.173
O 0.207 0.162 0.196
Po has 4 or 5 O at 2.12–2.40 Å; Pt has 4 or 5 O at 1.97–2.30 Å.
Volume 14.62 Å³/atom. Energy +39.9 meV/atom.
By those neighbours, the Po polyhedra share corners and edges with one another and form sheets; the Pt polyhedra share corners and edges with one another and form chains. All the bonds between cations and anions together form a three-dimensional network.

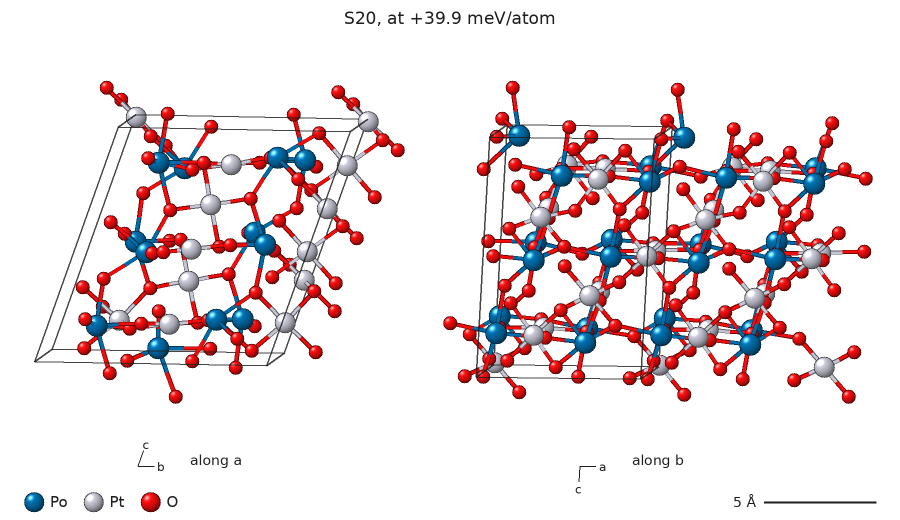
S20, at +39.9 meV/atom, seen along a (left) and along b (right), with its conventional cell outlined.

S21, with 60 atoms in the cell that was calculated:
P1; a 6.217, b 10.875, c 13.616, α 69.4, β 90.0, γ 90.0
Po 0.750 0.322 0.378
Po 0.251 0.368 0.953
Po 0.751 0.094 0.079
Po 0.251 0.573 0.246
Po 0.750 0.970 0.722
Po 0.251 0.031 0.279
Po 0.751 0.781 0.419
Po 0.250 0.219 0.580
Po 0.751 0.632 0.048
Po 0.251 0.677 0.622
Po 0.751 0.426 0.755
Po 0.251 0.907 0.921
Pt 0.000 0.829 0.168
Pt 0.498 0.333 0.160
Pt 0.500 0.829 0.168
Pt 0.003 0.333 0.159
Pt 0.000 0.498 0.501
Pt 0.500 0.999 0.500
Pt 0.500 0.499 0.500
Pt 0.000 0.999 0.500
Pt 0.001 0.172 0.832
Pt 0.501 0.668 0.841
Pt 0.498 0.171 0.832
Pt 0.999 0.668 0.841
O 0.978 0.143 0.179
O 0.750 0.705 0.188
O 0.019 0.520 0.149
O 0.250 0.955 0.143
O 0.250 0.261 0.257
O 0.485 0.469 0.365
O 0.481 0.520 0.149
O 0.983 0.204 0.967
O 0.750 0.408 0.065
O 0.515 0.204 0.967
O 0.522 0.143 0.179
O 0.014 0.470 0.365
O 0.750 0.985 0.411
O 0.750 0.376 0.519
O 0.250 0.014 0.589
O 0.250 0.622 0.482
O 0.010 0.808 0.527
O 0.489 0.134 0.699
O 0.509 0.191 0.472
O 0.990 0.865 0.301
O 0.990 0.191 0.472
O 0.510 0.866 0.301
O 0.490 0.808 0.528
O 0.009 0.135 0.698
O 0.750 0.740 0.744
O 0.750 0.046 0.856
O 0.250 0.593 0.936
O 0.250 0.296 0.812
O 0.983 0.481 0.851
O 0.485 0.796 0.033
O 0.476 0.859 0.820
O 0.984 0.529 0.636
O 0.024 0.859 0.820
O 0.516 0.529 0.636
O 0.517 0.481 0.851
O 0.014 0.797 0.033
Po has 4 to 6 O at 2.14–2.41 Å; Pt has 4 O at 1.98–2.02 Å.
Volume 14.37 Å³/atom. Energy +40.4 meV/atom.

S22, with 60 atoms in the cell that was calculated:
P1; a 7.857, b 10.968, c 11.206, α 70.5, β 88.7, γ 75.1
Po 0.129 0.683 0.633
Po 0.233 0.268 0.209
Po 0.410 0.181 0.925
Po 0.592 0.760 0.617
Po 0.785 0.713 0.290
Po 0.884 0.277 0.869
Po 0.083 0.190 0.569
Po 0.273 0.777 0.274
Po 0.459 0.687 0.972
Po 0.540 0.278 0.556
Po 0.759 0.194 0.220
Po 0.929 0.778 0.938
Pt 0.175 0.984 0.924
Pt 0.502 0.473 0.764
Pt 0.506 0.979 0.759
Pt 0.168 0.483 0.925
Pt 0.843 0.982 0.585
Pt 0.180 0.480 0.424
Pt 0.175 0.974 0.422
Pt 0.841 0.476 0.592
Pt 0.603 0.000 0.420
Pt 0.841 0.488 0.087
Pt 0.847 0.990 0.091
Pt 0.512 0.483 0.255
O 0.420 0.377 0.929
O 0.323 0.878 0.827
O 0.587 0.571 0.597
O 0.026 0.094 0.019
O 0.130 0.323 0.892
O 0.313 0.816 0.565
O 0.506 0.636 0.801
O 0.390 0.145 0.115
O 0.207 0.644 0.954
O 0.694 0.146 0.958
O 0.493 0.309 0.730
O 0.966 0.822 0.730
O 0.094 0.379 0.589
O 0.993 0.875 0.487
O 0.261 0.585 0.258
O 0.689 0.079 0.688
O 0.801 0.314 0.565
O 0.996 0.827 0.223
O 0.196 0.644 0.458
O 0.047 0.142 0.777
O 0.880 0.642 0.608
O 0.360 0.143 0.625
O 0.161 0.318 0.389
O 0.590 0.821 0.412
O 0.764 0.381 0.253
O 0.668 0.889 0.154
O 0.917 0.589 0.919
O 0.352 0.077 0.356
O 0.472 0.319 0.232
O 0.653 0.815 0.888
O 0.867 0.647 0.126
O 0.699 0.145 0.443
O 0.551 0.648 0.275
O 0.031 0.138 0.286
O 0.821 0.329 0.045
O 0.301 0.824 0.069
Po has 5 O at 2.03–2.43 Å; Pt has 3 or 4 O at 1.98–2.04 Å.
Volume 14.62 Å³/atom. Energy +40.8 meV/atom.

S23, with 60 atoms in the cell that was calculated:
P1; a 6.212, b 10.032, c 14.093, α 90.4, β 90.4, γ 90.1
Po 0.738 0.698 0.328
Po 0.255 0.297 0.022
Po 0.758 0.210 0.186
Po 0.261 0.792 0.144
Po 0.105 0.954 0.379
Po 0.749 0.703 0.638
Po 0.261 0.295 0.351
Po 0.757 0.202 0.521
Po 0.758 0.708 0.974
Po 0.255 0.291 0.694
Po 0.755 0.204 0.856
Po 0.255 0.793 0.806
Pt 0.516 0.504 0.166
Pt 0.525 0.001 0.328
Pt 0.012 0.502 0.164
Pt 0.246 0.764 0.499
Pt 0.004 0.997 0.664
Pt 0.497 0.488 0.508
Pt 0.499 0.996 0.663
Pt 0.002 0.490 0.511
Pt 0.008 0.001 0.998
Pt 0.505 0.500 0.831
Pt 0.507 0.001 0.999
Pt 0.003 0.500 0.831
O 0.761 0.399 0.110
O 0.759 0.898 0.052
O 0.264 0.603 0.219
O 0.272 0.105 0.274
O 0.023 0.339 0.244
O 0.516 0.832 0.252
O 0.518 0.664 0.083
O 0.996 0.165 0.079
O 0.999 0.666 0.085
O 0.522 0.166 0.079
O 0.505 0.342 0.246
O 0.032 0.827 0.262
O 0.751 0.394 0.447
O 0.750 0.893 0.394
O 0.253 0.563 0.580
O 0.250 0.101 0.612
O 0.004 0.328 0.589
O 0.488 0.838 0.577
O 0.484 0.658 0.430
O 0.995 0.170 0.412
O 0.006 0.658 0.432
O 0.523 0.163 0.409
O 0.495 0.324 0.584
O 0.005 0.841 0.576
O 0.753 0.395 0.779
O 0.752 0.893 0.714
O 0.255 0.604 0.883
O 0.257 0.104 0.946
O 0.019 0.338 0.912
O 0.494 0.838 0.917
O 0.519 0.663 0.751
O 0.995 0.157 0.750
O 0.987 0.663 0.750
O 0.516 0.156 0.749
O 0.490 0.337 0.912
O 0.018 0.838 0.916
Po has 4 or 5 O at 2.13–2.43 Å; Pt has 4 or 5 O at 1.97–2.33 Å.
Volume 14.64 Å³/atom. Energy +40.9 meV/atom.

S24, with 10 atoms in the cell that was calculated:
P1; a 5.075, b 5.608, c 5.714, α 80.1, β 79.7, γ 73.5
Po 0.089 0.665 0.710
Po 0.912 0.336 0.291
Pt 0.500 0.000 0.000
Pt 0.501 0.001 0.499
O 0.236 0.346 0.480
O 0.219 0.332 0.983
O 0.767 0.056 0.697
O 0.764 0.654 0.521
O 0.233 0.944 0.302
O 0.779 0.667 0.017
Po has 5 O at 2.13–2.33 Å; Pt has 4 O at 2.00–2.03 Å.
Volume 15.21 Å³/atom. Energy +41.6 meV/atom.

S25, with 10 atoms in the cell that was calculated:
P-1; a 4.001, b 5.653, c 6.659, α 104.8, β 94.0, γ 96.9
Po 2i 0.144 0.428 0.741
Pt 1a 0.000 0.000 0.000
Pt 1f 0.500 0.000 0.500
O 2i 0.203 0.358 0.098
O 2i 0.218 0.692 0.529
O 2i 0.792 0.124 0.773
Po has 5 O at 2.12–2.52 Å; Pt has 4 O at 1.99–2.02 Å.
Volume 14.37 Å³/atom. Energy +43.3 meV/atom.

S26, with 10 atoms in the cell that was calculated:
P1; a 5.089, b 5.639, c 5.723, α 79.4, β 79.0, γ 73.1
Po 0.588 0.664 0.706
Po 0.412 0.337 0.293
Pt 0.000 0.000 0.500
Pt 0.001 0.000 0.001
O 0.736 0.346 0.478
O 0.264 0.655 0.521
O 0.734 0.945 0.306
O 0.266 0.055 0.695
O 0.720 0.332 0.982
O 0.279 0.666 0.017
Po has 5 O at 2.13–2.34 Å; Pt has 4 O at 2.00–2.03 Å.
Volume 15.28 Å³/atom. Energy +43.4 meV/atom.

S27, with 20 atoms in the cell that was calculated:
P1; a 6.434, b 7.322, c 7.418, α 60.6, β 68.8, γ 68.5
Po 0.321 0.458 0.730
Po 0.194 0.965 0.232
Po 0.817 0.502 0.238
Po 0.928 0.996 0.753
Pt 0.384 0.219 0.488
Pt 0.386 0.728 0.990
Pt 0.734 0.232 0.996
Pt 0.738 0.744 0.494
O 0.869 0.941 0.203
O 0.605 0.523 0.776
O 0.518 0.439 0.208
O 0.130 0.176 0.422
O 0.448 0.185 0.993
O 0.993 0.787 0.558
O 0.678 0.772 0.985
O 0.632 0.258 0.565
O 0.131 0.659 0.955
O 0.252 0.018 0.780
O 0.983 0.305 0.036
O 0.482 0.710 0.424
Po has 5 or 6 O at 2.13–2.53 Å (uncounted ones from 2.61); Pt has 4 O at 2.00–2.04 Å.
Volume 13.80 Å³/atom. Energy +44.7 meV/atom.

S28, with 60 atoms in the cell that was calculated:
P1; a 4.199, b 12.082, c 16.775, α 94.4, β 92.0, γ 90.9
Po 0.214 0.647 0.934
Po 0.829 0.509 0.249
Po 0.398 0.309 0.094
Po 0.973 0.494 0.754
Po 0.167 0.297 0.597
Po 0.910 0.186 0.909
Po 0.409 0.968 0.766
Po 0.626 0.182 0.410
Po 0.100 0.966 0.272
Po 0.892 0.846 0.577
Po 0.369 0.634 0.435
Po 0.890 0.833 0.085
Pt 0.035 0.916 0.926
Pt 0.552 0.421 0.922
Pt 0.037 0.748 0.757
Pt 0.981 0.566 0.090
Pt 0.018 0.572 0.589
Pt 0.521 0.076 0.590
Pt 0.994 0.408 0.425
Pt 0.526 0.246 0.758
Pt 0.975 0.240 0.261
Pt 0.430 0.737 0.252
Pt 0.999 0.084 0.095
Pt 0.494 0.907 0.422
O 0.701 0.435 0.040
O 0.924 0.766 0.872
O 0.384 0.397 0.807
O 0.111 0.391 0.311
O 0.212 0.472 0.166
O 0.307 0.628 0.799
O 0.866 0.526 0.883
O 0.696 0.335 0.199
O 0.799 0.667 0.012
O 0.775 0.209 0.047
O 0.270 0.305 0.962
O 0.281 0.823 0.000
O 0.656 0.098 0.707
O 0.880 0.422 0.540
O 0.728 0.007 0.354
O 0.149 0.068 0.980
O 0.269 0.149 0.824
O 0.776 0.196 0.546
O 0.379 0.055 0.474
O 0.785 0.011 0.855
O 0.830 0.327 0.693
O 0.771 0.867 0.712
O 0.264 0.956 0.633
O 0.295 0.477 0.655
O 0.606 0.759 0.366
O 0.844 0.093 0.207
O 0.209 0.710 0.137
O 0.148 0.724 0.641
O 0.258 0.809 0.491
O 0.228 0.956 0.139
O 0.734 0.854 0.214
O 0.757 0.671 0.522
O 0.241 0.143 0.325
O 0.718 0.525 0.383
O 0.188 0.623 0.302
O 0.265 0.288 0.465
Po has 5 O at 2.13–2.41 Å; Pt has 4 O at 1.97–2.11 Å.
Volume 14.13 Å³/atom. Energy +44.7 meV/atom.

S29, with 30 atoms in the cell that was calculated:
P1; a 3.873, b 8.603, c 12.538, α 85.2, β 88.6, γ 88.9
Po 0.007 0.992 0.741
Po 0.350 0.342 0.592
Po 0.023 0.655 0.405
Po 0.563 0.004 0.255
Po 0.011 0.325 0.074
Po 0.334 0.680 0.929
Pt 0.171 0.000 0.499
Pt 0.151 0.001 0.005
Pt 0.153 0.671 0.170
Pt 0.178 0.666 0.667
Pt 0.179 0.333 0.836
Pt 0.173 0.330 0.334
O 0.943 0.520 0.575
O 0.940 0.260 0.708
O 0.413 0.812 0.759
O 0.045 0.227 0.478
O 0.300 0.103 0.859
O 0.416 0.071 0.625
O 0.915 0.197 0.240
O 0.924 0.920 0.376
O 0.429 0.471 0.423
O 0.991 0.899 0.150
O 0.304 0.771 0.522
O 0.433 0.738 0.292
O 0.917 0.857 0.911
O 0.918 0.596 0.043
O 0.424 0.143 0.091
O 0.051 0.561 0.812
O 0.299 0.442 0.189
O 0.420 0.410 0.961
Po has 5 O at 2.16–2.36 Å; Pt has 4 O at 2.00–2.05 Å.
Volume 13.87 Å³/atom. Energy +44.9 meV/atom.

S30, with 40 atoms in the cell that was calculated:
P1; a 5.291, b 8.523, c 12.457, α 89.8, β 87.7, γ 89.1
Po 0.240 0.879 0.933
Po 0.807 0.632 0.568
Po 0.251 0.879 0.430
Po 0.801 0.626 0.066
Po 0.269 0.376 0.932
Po 0.804 0.130 0.568
Po 0.248 0.378 0.430
Po 0.745 0.128 0.066
Pt 0.286 0.593 0.753
Pt 0.774 0.841 0.748
Pt 0.274 0.590 0.252
Pt 0.770 0.841 0.245
Pt 0.285 0.090 0.752
Pt 0.788 0.342 0.747
Pt 0.264 0.091 0.250
Pt 0.764 0.340 0.247
O 0.200 0.680 0.530
O 0.837 0.935 0.965
O 0.534 0.966 0.660
O 0.521 0.718 0.838
O 0.021 0.980 0.670
O 0.033 0.729 0.833
O 0.194 0.681 0.034
O 0.856 0.932 0.469
O 0.325 0.179 0.032
O 0.518 0.715 0.333
O 0.520 0.965 0.159
O 0.029 0.732 0.331
O 0.198 0.179 0.531
O 0.866 0.425 0.970
O 0.543 0.468 0.663
O 0.532 0.217 0.831
O 0.031 0.482 0.667
O 0.045 0.227 0.837
O 0.008 0.982 0.164
O 0.854 0.432 0.469
O 0.525 0.466 0.160
O 0.510 0.213 0.334
O 0.013 0.478 0.170
O 0.023 0.229 0.333
Po has 4 O at 2.11–2.32 Å; Pt has 4 O at 1.98–2.04 Å.
Volume 14.03 Å³/atom. Energy +45.1 meV/atom.

S31, with 20 atoms in the cell that was calculated:
P1; a 6.441, b 7.310, c 7.335, α 60.6, β 69.5, γ 69.6
Po 0.235 0.486 0.751
Po 0.139 0.975 0.241
Po 0.766 0.515 0.246
Po 0.861 0.026 0.757
Pt 0.332 0.232 0.502
Pt 0.330 0.742 0.001
Pt 0.669 0.257 0.999
Pt 0.669 0.767 0.499
O 0.805 0.964 0.205
O 0.536 0.547 0.784
O 0.464 0.452 0.217
O 0.195 0.036 0.796
O 0.384 0.206 0.002
O 0.932 0.796 0.566
O 0.614 0.795 0.000
O 0.068 0.203 0.435
O 0.080 0.663 0.964
O 0.602 0.259 0.560
O 0.920 0.336 0.035
O 0.399 0.741 0.440
Po has 6 O at 2.15–2.57 Å; Pt has 4 O at 1.99–2.03 Å.
Volume 13.76 Å³/atom. Energy +45.4 meV/atom.

S32, with 20 atoms in the cell that was calculated:
P1; a 4.125, b 6.716, c 10.085, α 90.0, β 89.7, γ 90.0
Po 0.824 0.500 0.297
Po 0.136 0.000 0.731
Po 0.633 0.500 0.799
Po 0.078 0.000 0.263
Pt 0.003 0.253 0.016
Pt 0.506 0.749 0.514
Pt 0.003 0.748 0.016
Pt 0.505 0.251 0.514
O 0.370 0.500 0.611
O 0.125 0.500 0.115
O 0.658 0.000 0.417
O 0.881 0.000 0.919
O 0.771 0.215 0.676
O 0.732 0.790 0.180
O 0.193 0.709 0.364
O 0.263 0.288 0.849
O 0.193 0.292 0.364
O 0.263 0.712 0.850
O 0.772 0.784 0.675
O 0.732 0.210 0.179
Po has 5 O at 2.14–2.35 Å; Pt has 4 O at 1.98–2.05 Å.
Volume 13.97 Å³/atom. Energy +46.1 meV/atom.

S33, with 20 atoms in the cell that was calculated:
P1; a 5.336, b 6.832, c 7.934, α 90.0, β 89.9, γ 90.0
Po 0.493 0.749 0.572
Po 0.069 0.249 0.927
Po 0.431 0.250 0.427
Po 0.008 0.749 0.072
Pt 0.962 0.002 0.499
Pt 0.538 0.499 0.999
Pt 0.961 0.501 0.499
Pt 0.538 0.000 0.999
O 0.360 0.749 0.935
O 0.785 0.251 0.563
O 0.714 0.249 0.063
O 0.140 0.751 0.436
O 0.869 0.948 0.884
O 0.288 0.448 0.618
O 0.212 0.052 0.119
O 0.632 0.552 0.383
O 0.288 0.054 0.619
O 0.868 0.552 0.884
O 0.633 0.949 0.384
O 0.211 0.446 0.118
Po has 5 O at 2.15–2.38 Å; Pt has 4 O at 2.01–2.02 Å.
Volume 14.46 Å³/atom. Energy +46.6 meV/atom.

S34, with 20 atoms in the cell that was calculated:
P1; a 5.333, b 6.834, c 7.957, α 90.0, β 92.1, γ 90.0
Po 0.223 0.502 0.329
Po 0.276 0.003 0.186
Po 0.750 0.002 0.685
Po 0.819 0.502 0.830
Pt 0.285 0.753 0.758
Pt 0.749 0.753 0.257
Pt 0.285 0.253 0.757
Pt 0.750 0.253 0.257
O 0.071 0.305 0.139
O 0.621 0.805 0.874
O 0.427 0.201 0.374
O 0.427 0.805 0.374
O 0.458 0.503 0.693
O 0.620 0.200 0.873
O 0.951 0.306 0.640
O 0.931 0.003 0.321
O 0.111 0.003 0.822
O 0.569 0.503 0.194
O 0.951 0.700 0.640
O 0.071 0.701 0.139
Po has 5 O at 2.15–2.37 Å; Pt has 4 O at 2.01–2.02 Å.
Volume 14.49 Å³/atom. Energy +47.0 meV/atom.

S35, with 20 atoms in the cell that was calculated:
P1; a 5.331, b 6.836, c 7.949, α 90.0, β 91.1, γ 90.0
Po 0.971 0.251 0.072
Po 0.468 0.750 0.428
Po 0.029 0.751 0.928
Po 0.533 0.251 0.572
Pt 0.499 0.999 0.000
Pt 0.000 0.500 0.500
Pt 0.500 0.500 0.999
Pt 0.000 0.000 0.500
O 0.176 0.250 0.436
O 0.679 0.750 0.064
O 0.825 0.750 0.565
O 0.320 0.250 0.936
O 0.668 0.053 0.383
O 0.175 0.552 0.118
O 0.332 0.947 0.617
O 0.825 0.447 0.882
O 0.175 0.948 0.118
O 0.668 0.448 0.383
O 0.825 0.052 0.883
O 0.332 0.552 0.617
Po has 5 O at 2.15–2.37 Å; Pt has 4 O at 2.01–2.02 Å.
Volume 14.48 Å³/atom. Energy +47.1 meV/atom.

S36, with 60 atoms in the cell that was calculated:
P1; a 8.754, b 8.802, c 12.303, α 107.3, β 96.4, γ 92.9
Po 0.120 0.798 0.743
Po 0.745 0.855 0.766
Po 0.456 0.740 0.932
Po 0.405 0.817 0.425
Po 0.011 0.768 0.070
Po 0.740 0.649 0.244
Po 0.252 0.356 0.758
Po 0.977 0.234 0.932
Po 0.894 0.305 0.420
Po 0.624 0.192 0.591
Po 0.513 0.272 0.074
Po 0.237 0.145 0.240
Pt 0.362 0.044 0.841
Pt 0.771 0.753 0.508
Pt 0.013 0.997 0.510
Pt 0.140 0.626 0.509
Pt 0.376 0.711 0.160
Pt 0.127 0.463 0.158
Pt 0.614 0.300 0.851
Pt 0.867 0.550 0.854
Pt 0.261 0.245 0.500
Pt 0.517 0.503 0.506
Pt 0.875 0.210 0.159
Pt 0.627 0.961 0.156
O 0.254 0.618 0.804
O 0.969 0.950 0.860
O 0.943 0.895 0.624
O 0.195 0.583 0.054
O 0.507 0.877 0.817
O 0.209 0.205 0.863
O 0.912 0.577 0.464
O 0.615 0.919 0.540
O 0.062 0.341 0.265
O 0.434 0.167 0.739
O 0.171 0.838 0.482
O 0.370 0.671 0.536
O 0.528 0.547 0.135
O 0.225 0.877 0.185
O 0.284 0.913 0.935
O 0.585 0.623 0.401
O 0.281 0.300 0.138
O 0.978 0.628 0.182
O 0.761 0.131 0.822
O 0.455 0.459 0.874
O 0.444 0.380 0.606
O 0.693 0.082 0.053
O 0.014 0.383 0.824
O 0.707 0.710 0.873
O 0.418 0.084 0.474
O 0.107 0.410 0.531
O 0.565 0.842 0.265
O 0.911 0.649 0.733
O 0.664 0.336 0.482
O 0.858 0.158 0.529
O 0.027 0.046 0.130
O 0.725 0.376 0.187
O 0.799 0.426 0.956
O 0.074 0.111 0.399
O 0.783 0.801 0.138
O 0.476 0.124 0.182
Po has 5 or 6 O at 2.12–2.54 Å (uncounted ones from 2.60); Pt has 4 O at 1.97–2.05 Å.
Volume 14.93 Å³/atom. Energy +47.6 meV/atom.

S37, with 30 atoms in the cell that was calculated:
P1; a 5.279, b 6.242, c 12.803, α 89.9, β 88.8, γ 87.9
Po 0.962 0.355 0.298
Po 0.522 0.627 0.131
Po 0.027 0.357 0.631
Po 0.506 0.629 0.466
Po 0.978 0.357 0.964
Po 0.538 0.629 0.797
Pt 0.486 0.987 0.322
Pt 0.999 0.998 0.156
Pt 0.505 0.990 0.656
Pt 0.994 0.998 0.489
Pt 0.500 0.987 0.989
Pt 0.009 0.000 0.822
O 0.736 0.826 0.230
O 0.244 0.167 0.072
O 0.248 0.819 0.239
O 0.757 0.156 0.063
O 0.919 0.557 0.096
O 0.568 0.428 0.263
O 0.739 0.814 0.566
O 0.232 0.169 0.404
O 0.253 0.835 0.572
O 0.746 0.151 0.397
O 0.906 0.548 0.432
O 0.445 0.429 0.596
O 0.751 0.827 0.896
O 0.254 0.177 0.740
O 0.261 0.821 0.904
O 0.767 0.158 0.729
O 0.939 0.561 0.759
O 0.584 0.429 0.929
Po has 4 O at 2.11–2.30 Å; Pt has 4 O at 1.98–2.04 Å.
Volume 14.05 Å³/atom. Energy +48.1 meV/atom.

S38, with 40 atoms in the cell that was calculated:
P1; a 6.356, b 7.793, c 12.128, α 80.7, β 90.0, γ 81.8
Po 0.627 0.161 0.639
Po 0.043 0.356 0.860
Po 0.554 0.902 0.413
Po 0.110 0.626 0.588
Po 0.583 0.890 0.912
Po 0.155 0.838 0.074
Po 0.644 0.150 0.131
Po 0.039 0.369 0.364
Pt 0.099 0.026 0.777
Pt 0.566 0.487 0.974
Pt 0.066 0.502 0.098
Pt 0.570 0.499 0.224
Pt 0.091 0.026 0.527
Pt 0.575 0.489 0.729
Pt 0.089 0.023 0.275
Pt 0.573 0.499 0.474
O 0.801 0.986 0.778
O 0.407 0.053 0.770
O 0.211 0.837 0.902
O 0.788 0.984 0.531
O 0.869 0.536 0.965
O 0.465 0.656 0.588
O 0.261 0.468 0.233
O 0.868 0.548 0.223
O 0.676 0.341 0.365
O 0.267 0.435 0.980
O 0.394 0.066 0.521
O 0.974 0.192 0.138
O 0.267 0.461 0.733
O 0.877 0.532 0.725
O 0.677 0.324 0.869
O 0.270 0.459 0.481
O 0.399 0.032 0.020
O 0.990 0.186 0.635
O 0.790 0.978 0.278
O 0.394 0.060 0.271
O 0.197 0.862 0.417
O 0.816 0.964 0.025
O 0.875 0.543 0.470
O 0.483 0.666 0.079
Po has 4 or 5 O at 2.10–2.46 Å; Pt has 4 O at 1.96–2.05 Å.
Volume 14.67 Å³/atom. Energy +48.6 meV/atom.

S39, with 20 atoms in the cell that was calculated:
P1; a 6.141, b 6.378, c 7.767, α 89.8, β 80.0, γ 90.0
Po 0.223 0.841 0.103
Po 0.667 0.739 0.361
Po 0.328 0.236 0.643
Po 0.772 0.337 0.900
Pt 0.442 0.288 0.236
Pt 0.946 0.288 0.234
Pt 0.552 0.784 0.767
Pt 0.048 0.784 0.767
O 0.421 0.599 0.230
O 0.663 0.368 0.394
O 0.766 0.703 0.922
O 0.332 0.866 0.609
O 0.937 0.980 0.271
O 0.964 0.599 0.219
O 0.521 0.475 0.764
O 0.574 0.095 0.774
O 0.476 0.978 0.236
O 0.229 0.209 0.080
O 0.059 0.476 0.732
O 0.031 0.095 0.784
Po has 5 O at 2.16–2.38 Å; Pt has 4 O at 1.98–2.04 Å.
Volume 14.98 Å³/atom. Energy +48.7 meV/atom.

The lowest state's formation energy from the elements is -0.909 eV per atom. It lies at +16.3 meV/atom against the lowest mixture of the competing phases that were tried. At 0 K in this potential, PoPtO3 is unstable against decomposition into Pt3O4, Pt and PoO2. In this potential, at 100, 200, 300, 450, 600, 750 and 900 K PoPtO3 is unstable, and would split into PoO2, Pt and Pt3O4.
